# Thermoelectric transport: Zr5Po4F12, polymorph S4

The bands are VASP's, in r²SCAN, with a Hubbard U where the polymorph has one.

The nominal charges in Zr5Po4F12 are Zr +4, Po -2 and F -1.

## Thermoelectric transport in Zr5Po4F12 (S4)

The values are those of state S4, which stands for the polymorph. The bands, and any rates of scattering, are those of the calculation of the carriers.

### From the bands alone

The Seebeck coefficient S is the mean entropy that a carrier takes with it, over its charge. It depends on how the time between collisions changes with energy, and not on its size, so with few carriers, all of one kind, the bands nearly settle it. Rigid bands are filled to each doping. Two simple models show how much it hangs on the scattering: one time for all carriers, and a rate in proportion to the density of states, as sound waves give. σ/τ is the conductivity for each second of that one time. A mean S is tr(σS)/tr σ, in which each direction counts by its conductivity, so off-diagonal terms can put it outside the three entries shown. The second model's rate can turn the sign of S, which is that model's doing and no prediction. Where heat excites about as many carriers as the doping gives, electrons and holes cancel in S, which then hangs on the gap and on the ratio of their times.

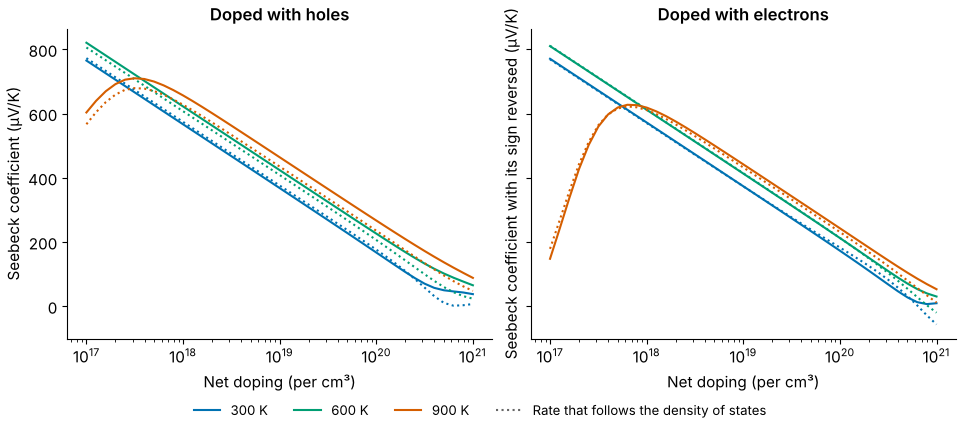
The Seebeck coefficient of Zr5Po4F12 (S4) from its bands alone, for grains side by side. Solid lines give every carrier the same time between collisions, and dotted ones a rate of scattering in proportion to the density of states.

With holes, BoltzTraP2's sums give the following, with S in μV/K:

| T (K) | Net doping per cm³ | Fermi level into the band (eV) | S xx | S yy | S zz | Mean S | Mean S in the second model | σ/τ (S/(m s)) |
| --- | --- | --- | --- | --- | --- | --- | --- | --- |
| 300 | 10¹⁷ | −0.182 | +762 | +969 | +698 | +765 | +773 | 5.32×10¹⁵ |
| 300 | 3×10¹⁷ | −0.153 | +668 | +874 | +603 | +670 | +678 | 1.60×10¹⁶ |
| 300 | 10¹⁸ | −0.122 | +564 | +770 | +499 | +567 | +574 | 5.32×10¹⁶ |
| 300 | 3×10¹⁸ | −0.094 | +469 | +676 | +404 | +472 | +480 | 1.59×10¹⁷ |
| 300 | 10¹⁹ | −0.062 | +365 | +573 | +299 | +368 | +376 | 5.29×10¹⁷ |
| 300 | 3×10¹⁹ | −0.031 | +270 | +481 | +201 | +273 | +281 | 1.57×10¹⁸ |
| 300 | 10²⁰ | +0.008 | +163 | +381 | +85 | +167 | +176 | 5.03×10¹⁸ |
| 300 | 3×10²⁰ | +0.067 | +64 | +265 | −30 | +74 | +64 | 1.34×10¹⁹ |
| 300 | 10²¹ | +0.200 | +22 | +70 | +74 | +38 | +7 | 3.26×10¹⁹ |
| 600 | 10¹⁷ | −0.401 | +807 | +992 | +742 | +821 | +806 | 4.46×10¹⁵ |
| 600 | 3×10¹⁷ | −0.344 | +712 | +897 | +649 | +726 | +711 | 1.34×10¹⁶ |
| 600 | 10¹⁸ | −0.282 | +609 | +794 | +545 | +622 | +607 | 4.46×10¹⁶ |
| 600 | 3×10¹⁸ | −0.225 | +514 | +699 | +450 | +528 | +513 | 1.34×10¹⁷ |
| 600 | 10¹⁹ | −0.162 | +410 | +594 | +346 | +424 | +409 | 4.45×10¹⁷ |
| 600 | 3×10¹⁹ | −0.103 | +315 | +497 | +251 | +329 | +313 | 1.32×10¹⁸ |
| 600 | 10²⁰ | −0.033 | +210 | +385 | +145 | +226 | +206 | 4.29×10¹⁸ |
| 600 | 3×10²⁰ | +0.048 | +116 | +266 | +62 | +137 | +105 | 1.18×10¹⁹ |
| 600 | 10²¹ | +0.187 | +46 | +108 | +85 | +65 | +23 | 3.04×10¹⁹ |
| 900 | 10¹⁷ | −0.610 | +559 | +921 | −366 | +603 | +567 | 6.26×10¹⁵ |
| 900 | 3×10¹⁷ | −0.548 | +685 | +866 | +182 | +710 | +679 | 1.25×10¹⁶ |
| 900 | 10¹⁸ | −0.459 | +638 | +771 | +531 | +657 | +628 | 3.83×10¹⁶ |
| 900 | 3×10¹⁸ | −0.374 | +549 | +677 | +502 | +567 | +538 | 1.14×10¹⁷ |
| 900 | 10¹⁹ | −0.280 | +446 | +573 | +406 | +464 | +435 | 3.79×10¹⁷ |
| 900 | 3×10¹⁹ | −0.193 | +351 | +476 | +314 | +370 | +340 | 1.13×10¹⁸ |
| 900 | 10²⁰ | −0.093 | +248 | +368 | +215 | +267 | +235 | 3.67×10¹⁸ |
| 900 | 3×10²⁰ | +0.012 | +156 | +260 | +142 | +176 | +139 | 1.03×10¹⁹ |
| 900 | 10²¹ | +0.167 | +73 | +124 | +132 | +88 | +48 | 2.75×10¹⁹ |

With four different tenths of the k-points left out of the fit, the mean S at 300 K and 10¹⁹ holes per cm³ is +367.7, +367.7, +367.7 and +367.6.

With electrons, BoltzTraP2's sums give the following, with S in μV/K:

| T (K) | Net doping per cm³ | Fermi level into the band (eV) | S xx | S yy | S zz | Mean S | Mean S in the second model | σ/τ (S/(m s)) |
| --- | --- | --- | --- | --- | --- | --- | --- | --- |
| 300 | 10¹⁷ | −0.178 | −773 | −725 | −710 | −771 | −769 | 3.13×10¹⁵ |
| 300 | 3×10¹⁷ | −0.150 | −678 | −631 | −615 | −676 | −674 | 9.37×10¹⁵ |
| 300 | 10¹⁸ | −0.119 | −574 | −527 | −512 | −572 | −571 | 3.12×10¹⁶ |
| 300 | 3×10¹⁸ | −0.090 | −480 | −432 | −417 | −478 | −476 | 9.36×10¹⁶ |
| 300 | 10¹⁹ | −0.058 | −376 | −328 | −312 | −374 | −373 | 3.11×10¹⁷ |
| 300 | 3×10¹⁹ | −0.028 | −281 | −233 | −215 | −278 | −281 | 9.24×10¹⁷ |
| 300 | 10²⁰ | +0.011 | −175 | −129 | −101 | −173 | −183 | 2.97×10¹⁸ |
| 300 | 3×10²⁰ | +0.064 | −74 | −47 | +27 | −73 | −88 | 7.80×10¹⁸ |
| 300 | 10²¹ | +0.208 | −9 | −46 | −108 | −9 | +57 | 1.21×10¹⁹ |
| 600 | 10¹⁷ | −0.399 | −811 | −789 | −742 | −810 | −811 | 2.46×10¹⁵ |
| 600 | 3×10¹⁷ | −0.343 | −717 | −696 | −648 | −716 | −717 | 7.38×10¹⁵ |
| 600 | 10¹⁸ | −0.280 | −613 | −593 | −544 | −612 | −613 | 2.46×10¹⁶ |
| 600 | 3×10¹⁸ | −0.223 | −518 | −498 | −449 | −517 | −518 | 7.37×10¹⁶ |
| 600 | 10¹⁹ | −0.160 | −414 | −394 | −345 | −413 | −414 | 2.45×10¹⁷ |
| 600 | 3×10¹⁹ | −0.102 | −319 | −300 | −248 | −318 | −319 | 7.27×10¹⁷ |
| 600 | 10²⁰ | −0.032 | −213 | −199 | −139 | −212 | −213 | 2.33×10¹⁸ |
| 600 | 3×10²⁰ | +0.047 | −115 | −118 | −31 | −114 | −109 | 6.13×10¹⁸ |
| 600 | 10²¹ | +0.185 | −30 | −49 | −42 | −30 | +20 | 1.16×10¹⁹ |
| 900 | 10¹⁷ | −0.611 | −209 | +871 | −688 | −148 | −179 | 4.34×10¹⁵ |
| 900 | 3×10¹⁷ | −0.548 | −572 | +495 | −667 | −548 | −553 | 6.75×10¹⁵ |
| 900 | 10¹⁸ | −0.459 | −622 | −328 | −581 | −619 | −611 | 1.91×10¹⁶ |
| 900 | 3×10¹⁸ | −0.374 | −544 | −504 | −488 | −543 | −534 | 5.64×10¹⁶ |
| 900 | 10¹⁹ | −0.281 | −442 | −437 | −384 | −442 | −432 | 1.87×10¹⁷ |
| 900 | 3×10¹⁹ | −0.194 | −348 | −346 | −289 | −347 | −337 | 5.55×10¹⁷ |
| 900 | 10²⁰ | −0.094 | −243 | −245 | −185 | −243 | −231 | 1.78×10¹⁸ |
| 900 | 3×10²⁰ | +0.009 | −148 | −158 | −93 | −147 | −130 | 4.72×10¹⁸ |
| 900 | 10²¹ | +0.160 | −53 | −72 | −66 | −53 | −11 | 1.01×10¹⁹ |

With four different tenths of the k-points left out of the fit, the mean S at 300 K and 10¹⁹ electrons per cm³ is −374.0, −373.4, −373.7 and −373.8.

### Limits

The error bar on a Seebeck coefficient from the bands alone is its largest change when a tenth of the k-points is left out of the fit. That covers the sampling alone, and not the functional or the model. Along [−1 2 0] and (0.00, −0.04, 1.00) the holes' mass is over 3, so their motion that way would be by hopping, and band transport's values along it aren't to be believed. Along [−1 0 2] and [−1 2 0] the electrons' mass is over 3, so their motion that way would be by hopping, and band transport's values along it aren't to be believed. Spin–orbit coupling is left out of S4, though heavy elements make up much of a band edge in the run that relaxed the cell, so that side's mass is uncertain. No power factor is given. It would need the static permittivity and the elastic constants of this cell from DFT. The bands are taken as rigid, and as they are at 0 K. Whether the crystal can be doped so far, or survives these temperatures, isn't decided here.
